# Photoelasticity: Cs5K5Rb6Tl5Au6Cl18F9, polymorph F1

The nominal charges in Cs5K5Rb6Tl5Au6Cl18F9 are Cs +1, K +1, Rb +1, Tl +1, Au +1, Cl -1 and F -1.

## Ordering F1-176 (P1)

It stands for 93% of the polymorph at 300 K. Its modes are its own, so what follows isn't averaged with other orderings.

The modes are from r²SCAN+rVV10, and the response to a field from r²SCAN, in our DFT code.

A strain changes the refractive indices. The photoelastic tensor p is the slope of the inverse of ε∞ against the strain.

The relaxed cell was strained in each of the six ways, in both senses, with the atoms held at their fractional places. The stress in GPa, positive in tension, and the forces in eV/Å are from r²SCAN+rVV10 on a mesh of 3×3×3 k-points. ε∞ is from r²SCAN on a mesh of 2×2×2. Shears are engineering strains, and tensors are listed as xx, yy, zz, yz, xz and xy. Our DFT code returned:

```
strain xx +1%
stress 0.4362 0.1839 0.2147 -0.0146 -0.0003 0.0365
ε∞ 2.876209 2.864457 2.842675 0.007214 -0.028470 0.023807
Rb1 -0.01594 -0.00535 -0.00037
Rb2 0.00166 0.00326 -0.00683
Rb3 0.02583 0.00177 -0.01065
Rb4 0.00234 0.00317 0.00072
Rb5 0.00079 0.00334 -0.00317
Rb6 -0.01873 -0.00713 0.01040
Cs1 -0.00863 -0.00025 -0.01062
Cs2 -0.01552 -0.01103 0.01795
Cs3 0.02225 0.00754 0.00090
Cs4 -0.00764 0.00796 0.00479
Cs5 -0.01267 -0.00075 -0.00013
Cl1 -0.00839 0.00260 -0.00792
Cl2 0.06662 0.00495 -0.07160
Cl3 -0.00477 -0.01156 0.00858
Cl4 0.00615 -0.00080 0.01189
Cl5 0.03671 -0.00658 0.07425
Cl6 0.00860 0.00352 -0.00559
Cl7 -0.00218 -0.01514 -0.00469
Cl8 0.00512 -0.00405 0.00301
Cl9 -0.00019 -0.00248 0.00536
Cl10 -0.08373 -0.08003 0.05086
Cl11 -0.00219 -0.00103 -0.00386
Cl12 -0.05534 -0.01072 0.07967
Cl13 0.00120 -0.01470 0.00666
Cl14 0.08175 0.07919 -0.03771
Cl15 -0.01490 -0.00951 -0.04320
Cl16 0.15762 0.06609 0.08126
Cl17 -0.00786 -0.00785 -0.01175
Cl18 -0.17231 -0.06767 -0.07144
Au1 -0.00647 0.01923 0.00207
Au2 0.00851 0.00585 -0.00771
Au3 0.01309 0.00732 -0.00526
Au4 0.00910 -0.00272 -0.00212
Au5 -0.01665 0.01467 -0.02990
Au6 0.01275 -0.00690 -0.00355
F1 0.00353 0.01190 -0.01144
F2 0.00615 0.00218 0.00053
F3 -0.00370 0.00163 -0.01499
F4 0.01428 -0.00071 -0.00747
F5 -0.01096 0.01532 -0.01115
F6 -0.00962 -0.01358 0.00303
F7 -0.02343 -0.00679 0.01876
F8 -0.00628 0.00394 0.00022
F9 -0.02359 0.02264 -0.02781
Tl1 -0.01157 0.00482 -0.02327
Tl2 -0.02667 0.01971 0.00227
Tl3 -0.00930 -0.03066 0.01486
Tl4 0.08359 -0.02439 -0.00144
Tl5 -0.00089 0.02937 0.01521
K1 0.03893 -0.01482 0.00794
K2 -0.00068 0.00067 0.00579
K3 -0.01421 0.00309 -0.00125
K4 -0.00866 0.01717 0.00900
K5 -0.00291 -0.00568 0.00091

strain xx -1%
stress -0.4648 -0.1972 -0.2308 0.0171 -0.0017 -0.0385
ε∞ 2.915730 2.900497 2.881009 0.007008 -0.030375 0.023217
Rb1 0.01611 0.00519 -0.00043
Rb2 0.00233 -0.00377 0.00794
Rb3 -0.02784 -0.00344 0.00998
Rb4 -0.00220 -0.00353 -0.00100
Rb5 0.00138 -0.00225 0.00149
Rb6 0.02083 0.00817 -0.01232
Cs1 0.00853 0.00078 0.01269
Cs2 0.01533 0.01125 -0.01908
Cs3 -0.02362 -0.00802 -0.00094
Cs4 0.01109 -0.00928 -0.00615
Cs5 0.01291 -0.00128 -0.00062
Cl1 0.00859 -0.00148 0.01032
Cl2 -0.06875 -0.00499 0.07533
Cl3 0.00414 0.01086 -0.00935
Cl4 -0.00750 0.00013 -0.01093
Cl5 -0.03819 0.00578 -0.07540
Cl6 -0.00906 -0.00335 0.00679
Cl7 0.00128 0.01671 0.00341
Cl8 -0.00524 0.00507 -0.00289
Cl9 -0.00149 0.00046 -0.00578
Cl10 0.08786 0.08614 -0.05401
Cl11 0.00189 0.00131 0.00445
Cl12 0.05751 0.00966 -0.08429
Cl13 -0.00200 0.01643 -0.00713
Cl14 -0.08458 -0.08323 0.04077
Cl15 0.01367 0.00883 0.04242
Cl16 -0.17465 -0.06716 -0.08419
Cl17 0.00529 0.00899 0.01071
Cl18 0.18575 0.07725 0.07855
Au1 0.00633 -0.01938 -0.00112
Au2 -0.00722 -0.00541 0.00820
Au3 -0.01302 -0.00761 0.00640
Au4 -0.01060 0.00139 0.00192
Au5 0.01759 -0.01359 0.03201
Au6 -0.01506 0.00503 0.00484
F1 -0.00276 -0.01161 0.01237
F2 -0.00733 -0.00514 0.00037
F3 0.00448 -0.00528 0.01780
F4 -0.01512 0.00286 0.00774
F5 0.01283 -0.01636 0.01247
F6 0.01123 0.01549 -0.00308
F7 0.02164 0.00760 -0.02050
F8 0.00834 -0.00310 0.00270
F9 0.02587 -0.02617 0.03133
Tl1 0.01447 -0.00726 0.01976
Tl2 0.02727 -0.01858 -0.00550
Tl3 0.01028 0.03003 -0.01765
Tl4 -0.08715 0.02773 -0.00150
Tl5 0.00085 -0.02998 -0.01497
K1 -0.04134 0.01533 -0.00778
K2 0.00021 0.00089 -0.00531
K3 0.01417 -0.00649 0.00064
K4 0.01232 -0.01865 -0.01072
K5 0.00236 0.00710 -0.00081

strain yy +1%
stress 0.1846 0.4983 0.1608 -0.0183 -0.0030 0.0304
ε∞ 2.877447 2.860039 2.845316 0.005349 -0.029085 0.023700
Rb1 0.00587 -0.00080 0.00639
Rb2 0.01585 -0.01766 0.00936
Rb3 -0.00092 -0.00323 -0.00355
Rb4 0.00826 0.01527 0.00419
Rb5 -0.00571 0.02391 -0.01066
Rb6 -0.01340 -0.00607 0.00682
Cs1 0.00846 -0.01030 -0.01361
Cs2 -0.00482 -0.00349 0.01238
Cs3 0.01669 0.02191 -0.01500
Cs4 0.02337 -0.00137 0.00883
Cs5 -0.00605 0.00432 0.00540
Cl1 -0.00409 -0.01436 -0.00791
Cl2 0.00645 -0.00820 -0.01155
Cl3 0.00340 0.00083 0.00307
Cl4 0.00137 -0.00254 0.02771
Cl5 -0.00164 -0.00054 0.00759
Cl6 0.01327 0.26407 -0.00231
Cl7 -0.01720 -0.25221 0.00576
Cl8 -0.01224 0.00940 -0.00079
Cl9 -0.00965 -0.01263 -0.02151
Cl10 -0.07742 -0.07775 0.03887
Cl11 -0.00764 -0.02361 0.00033
Cl12 -0.01978 -0.01683 0.01232
Cl13 -0.03037 -0.01292 0.00777
Cl14 0.07830 0.08093 -0.03277
Cl15 0.01131 0.00145 -0.00781
Cl16 0.01245 0.00688 0.03187
Cl17 -0.00700 0.01594 -0.00745
Cl18 -0.03742 -0.02102 -0.01866
Au1 -0.00173 0.04092 -0.01312
Au2 0.00857 0.00716 -0.00156
Au3 0.00994 -0.00871 -0.00498
Au4 -0.00459 -0.01251 0.00273
Au5 -0.00228 0.00095 0.00398
Au6 0.00865 -0.01872 -0.00518
F1 0.01564 0.02289 0.00462
F2 -0.00249 -0.01725 0.02181
F3 0.00805 -0.07463 -0.02707
F4 0.00813 0.01008 -0.01710
F5 -0.00222 -0.02903 0.00383
F6 0.00089 -0.01751 0.01668
F7 -0.00888 0.01738 -0.00296
F8 -0.00492 0.01617 0.00312
F9 -0.00604 -0.00486 -0.00875
Tl1 -0.01444 0.03520 -0.05219
Tl2 -0.02504 0.10050 0.00504
Tl3 -0.00494 -0.07297 0.00696
Tl4 0.03866 -0.00779 -0.00137
Tl5 0.00626 0.05083 0.02167
K1 0.02599 -0.01031 -0.00070
K2 -0.00572 -0.00398 0.00599
K3 -0.00420 -0.00238 0.00464
K4 -0.00907 0.02833 0.00819
K5 0.01608 -0.00915 -0.00939

strain yy -1%
stress -0.1966 -0.5471 -0.1703 0.0214 0.0036 -0.0340
ε∞ 2.914410 2.905217 2.878258 0.008902 -0.029755 0.023283
Rb1 -0.00877 -0.00011 -0.00745
Rb2 -0.01562 0.02115 -0.01027
Rb3 0.00141 0.00251 0.00235
Rb4 -0.00924 -0.01784 -0.00504
Rb5 0.00858 -0.02606 0.00783
Rb6 0.01462 0.00624 -0.00836
Cs1 -0.00958 0.01224 0.01675
Cs2 0.00517 0.00127 -0.01282
Cs3 -0.01792 -0.02411 0.01518
Cs4 -0.02405 0.00212 -0.00920
Cs5 0.00631 -0.00702 -0.00775
Cl1 0.00498 0.01682 0.01008
Cl2 -0.00639 0.00869 0.01207
Cl3 -0.00401 -0.00199 -0.00287
Cl4 -0.00034 0.00235 -0.02723
Cl5 0.00084 -0.00151 -0.00606
Cl6 -0.01408 -0.29767 0.00274
Cl7 0.02097 0.28506 -0.00686
Cl8 0.01363 -0.00927 0.00072
Cl9 0.00969 0.01276 0.02255
Cl10 0.08141 0.08137 -0.04020
Cl11 0.00836 0.02645 -0.00035
Cl12 0.02226 0.01734 -0.01293
Cl13 0.03469 0.01510 -0.00776
Cl14 -0.08325 -0.08304 0.03589
Cl15 -0.01257 -0.00444 0.00775
Cl16 -0.01468 -0.00069 -0.02771
Cl17 0.00404 -0.01764 0.00652
Cl18 0.03610 0.02312 0.01898
Au1 0.00232 -0.04803 0.01561
Au2 -0.00731 -0.00787 0.00174
Au3 -0.01198 0.01078 0.00472
Au4 0.00498 0.01241 -0.00450
Au5 0.00250 0.00139 -0.00517
Au6 -0.01126 0.02520 0.00588
F1 -0.01812 -0.02421 -0.00635
F2 0.00382 0.01404 -0.02243
F3 -0.00935 0.08103 0.03195
F4 -0.00877 -0.00924 0.01852
F5 0.00372 0.03542 -0.00422
F6 -0.00040 0.01912 -0.01823
F7 0.00751 -0.02110 0.00465
F8 0.00657 -0.01720 -0.00066
F9 0.00430 0.00577 0.00825
Tl1 0.01606 -0.03925 0.05013
Tl2 0.02650 -0.10652 -0.00874
Tl3 0.00772 0.07425 -0.00751
Tl4 -0.04004 0.00755 -0.00101
Tl5 -0.00820 -0.05387 -0.02102
K1 -0.02785 0.00997 0.00177
K2 0.00626 0.00537 -0.00588
K3 0.00317 0.00220 -0.00557
K4 0.01240 -0.03027 -0.00865
K5 -0.01708 0.00988 0.01009

strain zz +1%
stress 0.2148 0.1609 0.6021 -0.0311 -0.0069 -0.0021
ε∞ 2.876752 2.866903 2.844795 0.005780 -0.028184 0.024016
Rb1 -0.00491 0.00182 -0.00205
Rb2 0.00769 -0.00814 0.03155
Rb3 0.00708 -0.00757 -0.00569
Rb4 -0.00781 0.00038 0.00403
Rb5 -0.00767 -0.00852 -0.03892
Rb6 0.00043 -0.00946 0.00021
Cs1 -0.00076 -0.00676 0.01014
Cs2 0.00014 -0.01583 0.02566
Cs3 0.00319 0.00623 -0.01069
Cs4 0.01697 0.01446 0.00357
Cs5 -0.00736 -0.01966 -0.02211
Cl1 0.00128 0.00299 0.00321
Cl2 0.08927 0.01710 -0.10545
Cl3 -0.00108 -0.01492 -0.01047
Cl4 0.03006 -0.04493 0.24938
Cl5 0.10267 -0.00638 0.14953
Cl6 -0.00156 0.00908 0.00318
Cl7 -0.00728 0.00277 -0.00433
Cl8 0.01269 -0.00518 -0.00049
Cl9 -0.03235 0.05256 -0.23736
Cl10 -0.02569 -0.02166 0.01597
Cl11 0.00482 0.00751 -0.00463
Cl12 -0.08645 -0.02189 0.12469
Cl13 0.01208 -0.00525 -0.01032
Cl14 0.01556 0.02553 -0.00356
Cl15 -0.10305 0.00298 -0.20443
Cl16 0.05159 0.02019 0.02352
Cl17 -0.00505 0.00300 -0.01120
Cl18 -0.03468 -0.01396 -0.00487
Au1 -0.00457 0.00905 -0.00433
Au2 0.00756 0.00699 -0.00170
Au3 0.00145 -0.00017 -0.00395
Au4 0.00232 -0.00165 -0.00268
Au5 0.00824 0.00197 0.03099
Au6 -0.01677 -0.00684 -0.00774
F1 0.01403 -0.00601 -0.01169
F2 0.01673 -0.05080 0.04407
F3 -0.00421 -0.01468 0.00208
F4 -0.01299 0.03451 -0.02139
F5 -0.00468 0.01810 0.00367
F6 0.02353 -0.01112 0.01951
F7 -0.02775 -0.01734 0.01113
F8 0.00039 0.00384 0.00971
F9 -0.00724 0.01337 -0.03607
Tl1 -0.01724 0.05298 -0.09746
Tl2 -0.03025 0.03552 -0.01532
Tl3 -0.00271 -0.05348 0.04454
Tl4 0.04736 -0.00335 -0.03186
Tl5 -0.01376 0.02908 0.03984
K1 0.00240 -0.00894 0.01664
K2 -0.00552 0.00185 0.01665
K3 -0.00669 0.00508 0.02350
K4 0.01501 0.00601 -0.00299
K5 -0.01444 -0.00045 0.00676

strain zz -1%
stress -0.2308 -0.1703 -0.6582 0.0350 0.0092 0.0040
ε∞ 2.915117 2.897972 2.879095 0.008455 -0.030629 0.022947
Rb1 0.00303 -0.00158 0.00217
Rb2 -0.00584 0.00806 -0.03499
Rb3 -0.00658 0.00766 0.00441
Rb4 0.00830 -0.00125 -0.00511
Rb5 0.01077 0.01173 0.04056
Rb6 -0.00104 0.01118 -0.00167
Cs1 0.00095 0.00771 -0.01044
Cs2 -0.00074 0.01537 -0.02713
Cs3 -0.00325 -0.00635 0.01090
Cs4 -0.01791 -0.01604 -0.00325
Cs5 0.00667 0.01961 0.02281
Cl1 0.00072 -0.00220 -0.00333
Cl2 -0.09651 -0.01887 0.11186
Cl3 0.00078 0.01513 0.01277
Cl4 -0.03286 0.05063 -0.27791
Cl5 -0.11440 0.00573 -0.15792
Cl6 0.00300 -0.00987 -0.00387
Cl7 0.00751 -0.00344 0.00444
Cl8 -0.01345 0.00656 0.00092
Cl9 0.03467 -0.06184 0.26609
Cl10 0.02665 0.02256 -0.01506
Cl11 -0.00581 -0.00759 0.00544
Cl12 0.09529 0.02217 -0.13350
Cl13 -0.01313 0.00616 0.01257
Cl14 -0.01553 -0.02537 0.00421
Cl15 0.11512 -0.00536 0.22391
Cl16 -0.05646 -0.01569 -0.01822
Cl17 0.00284 -0.00351 0.00987
Cl18 0.03377 0.01569 0.00360
Au1 0.00435 -0.00905 0.00607
Au2 -0.00676 -0.00559 0.00289
Au3 -0.00090 0.00041 0.00456
Au4 -0.00257 0.00062 0.00181
Au5 -0.00939 -0.00019 -0.03818
Au6 0.01584 0.00693 0.00865
F1 -0.01602 0.01005 0.01247
F2 -0.01727 0.05330 -0.04714
F3 0.00452 0.01049 -0.00535
F4 0.01472 -0.03808 0.02382
F5 0.00605 -0.02009 -0.00553
F6 -0.02620 0.01459 -0.01939
F7 0.02922 0.01927 -0.01053
F8 0.00014 -0.00312 -0.00870
F9 0.00668 -0.01461 0.03887
Tl1 0.01918 -0.05965 0.09788
Tl2 0.03068 -0.03593 0.01619
Tl3 0.00351 0.05559 -0.04918
Tl4 -0.05004 0.00435 0.03250
Tl5 0.01537 -0.03093 -0.04064
K1 -0.00158 0.00835 -0.01818
K2 0.00621 -0.00095 -0.01597
K3 0.00625 -0.00822 -0.02672
K4 -0.01433 -0.00627 0.00327
K5 0.01584 0.00178 -0.00761

strain yz +2%
stress -0.0349 -0.0451 -0.0732 0.2311 -0.0043 -0.0065
ε∞ 2.895905 2.880331 2.859262 0.007924 -0.026785 0.023669
Rb1 0.01944 0.01017 -0.00062
Rb2 0.00807 0.01368 -0.00617
Rb3 0.01534 -0.00262 -0.00917
Rb4 -0.00814 0.00581 0.00041
Rb5 0.00803 -0.00406 -0.02863
Rb6 0.01329 0.01037 -0.00676
Cs1 0.00365 -0.02297 -0.01016
Cs2 0.01278 0.01977 -0.02233
Cs3 -0.01287 -0.02458 -0.00466
Cs4 0.00304 0.01375 0.02011
Cs5 0.00851 0.01980 -0.04077
Cl1 -0.01092 -0.02466 0.00137
Cl2 -0.04927 -0.00766 0.03820
Cl3 -0.00226 0.00392 -0.01302
Cl4 -0.00765 0.02048 -0.08596
Cl5 -0.02209 0.00172 -0.01403
Cl6 0.00658 -0.00366 -0.00173
Cl7 0.00274 0.01077 0.02297
Cl8 -0.00798 -0.00393 -0.01128
Cl9 0.00507 -0.01694 0.11711
Cl10 0.07729 0.06921 -0.04066
Cl11 0.01027 0.00444 0.00615
Cl12 0.02893 0.00404 -0.03848
Cl13 -0.00612 0.00706 -0.01322
Cl14 -0.09101 -0.08226 0.04423
Cl15 -0.00546 -0.00444 0.00579
Cl16 0.05291 0.04469 0.03288
Cl17 0.00365 -0.00725 0.00837
Cl18 -0.06274 -0.02195 -0.02559
Au1 0.00861 -0.01786 -0.00071
Au2 0.00080 0.00144 -0.02719
Au3 0.00359 0.01297 0.00051
Au4 0.00600 0.00721 -0.00768
Au5 0.01218 0.01908 0.01345
Au6 0.00677 -0.01066 0.01089
F1 0.03992 0.02299 -0.01453
F2 -0.01460 0.03772 -0.08928
F3 0.00675 -0.05981 0.00002
F4 -0.00189 -0.03055 0.06559
F5 -0.00822 0.00279 0.04148
F6 -0.02006 0.03953 -0.03907
F7 -0.01269 -0.01361 -0.02319
F8 0.00164 0.00232 0.00790
F9 0.01581 -0.00005 0.01249
Tl1 0.02606 -0.09191 0.09915
Tl2 0.00746 -0.00674 0.06800
Tl3 -0.01443 0.00221 -0.07951
Tl4 -0.02332 0.00288 -0.01010
Tl5 -0.01699 0.03501 0.04431
K1 -0.00524 -0.00469 -0.00237
K2 -0.00171 0.01448 0.00128
K3 0.00901 0.00711 0.00109
K4 -0.00963 0.00687 -0.00753
K5 -0.00892 -0.01146 0.01064

strain yz -2%
stress 0.0285 0.0343 0.0589 -0.2297 0.0044 0.0079
ε∞ 2.896018 2.884870 2.864668 0.006363 -0.031984 0.023300
Rb1 -0.01952 -0.01190 0.00033
Rb2 -0.00621 -0.01189 0.00590
Rb3 -0.01701 0.00233 0.01034
Rb4 0.00706 -0.00645 -0.00073
Rb5 -0.00624 0.00661 0.02671
Rb6 -0.01155 -0.01030 0.00583
Cs1 -0.00260 0.02473 0.01188
Cs2 -0.01169 -0.01926 0.02038
Cs3 0.01136 0.02576 0.00976
Cs4 -0.00195 -0.01532 -0.02423
Cs5 -0.00875 -0.02000 0.04088
Cl1 0.00995 0.02618 0.00008
Cl2 0.04863 0.00886 -0.03827
Cl3 0.00044 -0.00484 0.01315
Cl4 0.00762 -0.02302 0.08619
Cl5 0.02348 -0.00409 0.01672
Cl6 -0.00551 0.00648 0.00130
Cl7 -0.00411 -0.01487 -0.02644
Cl8 0.00866 0.00329 0.01230
Cl9 -0.00602 0.01551 -0.11366
Cl10 -0.07196 -0.06503 0.04008
Cl11 -0.00989 -0.00434 -0.00632
Cl12 -0.02686 -0.00658 0.03747
Cl13 0.00615 -0.00568 0.01366
Cl14 0.08612 0.07925 -0.04275
Cl15 0.00333 0.00402 -0.00958
Cl16 -0.05803 -0.03981 -0.02939
Cl17 -0.00522 0.00650 -0.01056
Cl18 0.06300 0.02406 0.02536
Au1 -0.00866 0.01850 0.00279
Au2 0.00082 -0.00017 0.02493
Au3 -0.00252 -0.01291 0.00009
Au4 -0.00644 -0.00745 0.00709
Au5 -0.01069 -0.01618 -0.01417
Au6 -0.00765 0.01030 -0.00948
F1 -0.04495 -0.02443 0.01452
F2 0.01225 -0.03159 0.07939
F3 -0.00709 0.06202 0.00165
F4 0.00277 0.02606 -0.05979
F5 0.00891 -0.00516 -0.04335
F6 0.01889 -0.03483 0.03153
F7 0.01060 0.01243 0.02583
F8 -0.00127 -0.00040 -0.00592
F9 -0.01553 -0.00082 -0.01090
Tl1 -0.02162 0.08052 -0.09069
Tl2 -0.00579 -0.00009 -0.06430
Tl3 0.01764 0.00530 0.07477
Tl4 0.02145 -0.00182 0.00715
Tl5 0.02034 -0.03573 -0.04626
K1 0.00375 0.00609 0.00407
K2 0.00233 -0.01343 -0.00076
K3 -0.00945 -0.01089 -0.00280
K4 0.01061 -0.00896 0.00742
K5 0.00860 0.01347 -0.00925

strain xz +2%
stress -0.0131 -0.0114 -0.0361 -0.0025 0.3600 -0.0335
ε∞ 2.898162 2.882620 2.864157 0.009606 -0.034773 0.022344
Rb1 0.00405 0.01858 0.00251
Rb2 -0.01684 0.01820 0.00773
Rb3 -0.01693 0.02493 0.00223
Rb4 -0.00033 -0.00786 -0.01624
Rb5 -0.00018 0.00682 -0.01309
Rb6 0.02578 0.01337 0.00016
Cs1 -0.01682 -0.00142 -0.00322
Cs2 0.02335 0.00670 0.00128
Cs3 0.00380 -0.01462 -0.00390
Cs4 0.01165 0.00119 0.01782
Cs5 0.00042 -0.00069 0.00112
Cl1 -0.03147 -0.00403 -0.00859
Cl2 -0.14813 -0.04612 0.18901
Cl3 0.01354 -0.00894 -0.00090
Cl4 -0.00524 -0.01153 0.05055
Cl5 0.12158 -0.02124 0.20822
Cl6 -0.01557 0.01572 -0.00237
Cl7 -0.00618 0.00369 -0.01147
Cl8 0.01373 -0.01304 0.01538
Cl9 0.01512 0.00681 -0.06686
Cl10 0.09586 0.07653 -0.03876
Cl11 -0.00386 0.01393 0.01195
Cl12 0.15770 0.03808 -0.18932
Cl13 0.01374 0.00094 0.03147
Cl14 -0.07470 -0.08286 0.02505
Cl15 -0.07540 -0.00302 -0.19770
Cl16 0.12876 0.06173 0.07575
Cl17 -0.01797 -0.00462 0.00229
Cl18 -0.13087 -0.05289 -0.05968
Au1 0.00767 0.00130 -0.00273
Au2 0.00592 -0.00218 0.00672
Au3 -0.00536 -0.00652 -0.00150
Au4 -0.00584 -0.00908 0.00354
Au5 -0.03541 0.00616 -0.00479
Au6 -0.01434 -0.00054 -0.00900
F1 -0.02113 0.03432 0.01653
F2 -0.01371 -0.01363 0.02574
F3 -0.03054 0.00091 -0.00829
F4 -0.01161 -0.01544 -0.01948
F5 -0.02242 -0.00790 -0.01221
F6 -0.00422 -0.02611 0.05601
F7 0.05518 -0.00972 -0.05406
F8 0.00981 0.00653 -0.00390
F9 -0.06100 0.03062 -0.00319
Tl1 -0.00943 0.01864 -0.02255
Tl2 0.00820 0.01448 -0.04061
Tl3 0.01651 0.00386 0.00094
Tl4 0.00186 -0.02601 0.08065
Tl5 0.02126 -0.01476 -0.02171
K1 0.01245 -0.00623 -0.00799
K2 0.00235 -0.00071 -0.01249
K3 -0.00596 -0.00105 -0.00865
K4 0.02380 -0.00595 0.03554
K5 0.00737 -0.00531 -0.02292

strain xz -2%
stress -0.0157 0.0016 -0.0037 0.0062 -0.3547 0.0320
ε∞ 2.894098 2.882337 2.859803 0.004625 -0.024056 0.024544
Rb1 -0.00180 -0.01790 -0.00316
Rb2 0.01671 -0.01636 -0.00589
Rb3 0.01360 -0.02572 0.00112
Rb4 0.00109 0.00800 0.01603
Rb5 0.00266 -0.00552 0.00857
Rb6 -0.02319 -0.01023 -0.00353
Cs1 0.01646 0.00171 0.00354
Cs2 -0.02211 -0.00447 -0.00080
Cs3 -0.00436 0.01331 0.00474
Cs4 -0.00740 -0.00240 -0.01791
Cs5 0.00129 0.00019 -0.00151
Cl1 0.03065 0.00448 0.01136
Cl2 0.12971 0.04247 -0.16525
Cl3 -0.01388 0.00944 -0.00124
Cl4 0.00560 0.01005 -0.04766
Cl5 -0.13248 0.02141 -0.23165
Cl6 0.01444 -0.01799 0.00071
Cl7 0.00795 -0.00315 0.01162
Cl8 -0.01505 0.01467 -0.01717
Cl9 -0.01540 -0.00930 0.06365
Cl10 -0.09235 -0.07023 0.03684
Cl11 0.00380 -0.01550 -0.01148
Cl12 -0.14023 -0.03477 0.16261
Cl13 -0.01684 0.00121 -0.03110
Cl14 0.06978 0.07819 -0.02361
Cl15 0.08077 0.00090 0.21451
Cl16 -0.14684 -0.06276 -0.07269
Cl17 0.01612 0.00446 -0.00143
Cl18 0.14010 0.05927 0.06102
Au1 -0.00633 -0.00055 0.00343
Au2 -0.00376 0.00322 -0.00782
Au3 0.00798 0.00800 0.00331
Au4 0.00416 0.00880 -0.00422
Au5 0.03869 -0.00585 0.01037
Au6 0.01681 -0.00050 0.01283
F1 0.01916 -0.03083 -0.01454
F2 0.01323 0.01134 -0.02362
F3 0.03080 -0.00654 0.01403
F4 0.01288 0.01392 0.01650
F5 0.02358 0.00465 0.01312
F6 0.00711 0.02999 -0.05520
F7 -0.05052 0.01103 0.04746
F8 -0.01018 -0.00511 0.00732
F9 0.06258 -0.03444 0.00990
Tl1 0.00940 -0.02234 0.01942
Tl2 -0.00880 -0.01370 0.03794
Tl3 -0.01444 -0.00429 -0.00271
Tl4 -0.01432 0.02944 -0.07618
Tl5 -0.01920 0.01171 0.01929
K1 -0.01405 0.00774 0.00760
K2 -0.00036 0.00127 0.01243
K3 0.00560 -0.00251 0.00429
K4 -0.02341 0.00515 -0.03768
K5 -0.00539 0.00698 0.02247

strain xy +2%
stress 0.0626 0.0509 -0.0112 -0.0045 -0.0327 0.2894
ε∞ 2.898886 2.883920 2.865342 0.007343 -0.029948 0.019956
Rb1 -0.00052 0.02055 0.01734
Rb2 0.01714 0.02650 0.01068
Rb3 0.00611 -0.01136 0.02028
Rb4 -0.00265 0.02155 -0.00312
Rb5 0.00203 -0.00951 0.00613
Rb6 -0.00887 -0.01498 0.01234
Cs1 0.01036 0.02977 0.00604
Cs2 -0.01199 -0.01412 0.00235
Cs3 0.00488 0.02211 -0.01095
Cs4 0.01097 0.03758 0.00038
Cs5 0.00966 -0.01421 0.00439
Cl1 0.00686 -0.02019 -0.00302
Cl2 0.00952 0.00491 -0.04663
Cl3 -0.01372 0.00240 -0.00693
Cl4 0.00669 -0.01688 -0.00212
Cl5 -0.01542 -0.00378 -0.02569
Cl6 -0.01012 0.01816 0.00724
Cl7 -0.02359 -0.04789 0.00110
Cl8 -0.01730 -0.02675 -0.00805
Cl9 -0.00446 -0.01772 0.01042
Cl10 -0.15246 -0.13834 0.06827
Cl11 -0.00297 -0.01996 0.00961
Cl12 -0.01777 -0.01807 0.02422
Cl13 -0.02662 -0.05650 -0.00849
Cl14 0.14879 0.15013 -0.08063
Cl15 -0.02097 0.02717 -0.00221
Cl16 0.10558 0.00310 0.05438
Cl17 -0.01298 0.00143 0.00393
Cl18 -0.14327 -0.04635 -0.06430
Au1 0.00818 -0.00284 0.01240
Au2 -0.00028 0.01177 -0.01240
Au3 0.01969 0.03456 0.00168
Au4 -0.01354 -0.00251 0.00335
Au5 0.02737 -0.00641 0.00884
Au6 0.03899 0.01479 0.01866
F1 0.01614 0.02168 0.02911
F2 0.01214 -0.00468 -0.01612
F3 0.02812 -0.00121 0.00325
F4 -0.00796 0.02711 -0.00645
F5 0.02754 -0.01251 -0.00287
F6 -0.01325 -0.00032 -0.02177
F7 -0.01524 0.00000 -0.01002
F8 -0.00479 0.00327 0.00875
F9 0.04076 0.01156 0.02671
Tl1 0.01212 -0.03019 0.01987
Tl2 0.01314 -0.03254 0.00840
Tl3 -0.02510 -0.01699 -0.01083
Tl4 -0.05564 0.04565 -0.02679
Tl5 0.03898 0.01546 -0.01003
K1 -0.03168 0.04365 -0.00551
K2 0.00206 -0.00979 -0.00511
K3 0.01436 -0.00503 0.00330
K4 0.02953 -0.02104 -0.00945
K5 -0.01454 0.02786 -0.00392

strain xy -2%
stress -0.0875 -0.0777 0.0009 0.0099 0.0328 -0.2925
ε∞ 2.892697 2.880996 2.858285 0.006865 -0.028937 0.026872
Rb1 0.00071 -0.01872 -0.01636
Rb2 -0.01814 -0.03012 -0.01017
Rb3 -0.00600 0.01199 -0.02172
Rb4 0.00069 -0.02577 0.00136
Rb5 0.00088 0.01319 -0.00889
Rb6 0.01077 0.01521 -0.01417
Cs1 -0.01045 -0.02798 -0.00108
Cs2 0.01383 0.01247 -0.00401
Cs3 -0.00947 -0.02274 0.01092
Cs4 -0.01265 -0.03825 0.00024
Cs5 -0.00941 0.01127 -0.00593
Cl1 -0.00151 0.02142 0.00470
Cl2 -0.01025 -0.00267 0.04627
Cl3 0.01194 -0.00460 0.00620
Cl4 -0.00494 0.01767 0.00368
Cl5 0.01581 0.00340 0.02639
Cl6 0.01249 -0.01589 -0.00707
Cl7 0.01965 0.04770 -0.00151
Cl8 0.01992 0.02409 0.00722
Cl9 0.00121 0.01957 -0.00955
Cl10 0.16997 0.15534 -0.07837
Cl11 0.00347 0.02495 -0.00897
Cl12 0.01954 0.01703 -0.02500
Cl13 0.02998 0.05972 0.00784
Cl14 -0.16520 -0.16736 0.09197
Cl15 0.01923 -0.02681 0.00033
Cl16 -0.11332 0.00263 -0.05334
Cl17 0.01322 -0.00062 -0.00450
Cl18 0.15198 0.04993 0.06907
Au1 -0.00839 0.00261 -0.01052
Au2 0.00194 -0.01201 0.01238
Au3 -0.01901 -0.03640 -0.00127
Au4 0.01239 0.00349 -0.00462
Au5 -0.02582 0.00883 -0.00998
Au6 -0.04435 -0.01629 -0.01873
F1 -0.01751 -0.02281 -0.02994
F2 -0.01024 -0.00058 0.01739
F3 -0.02669 -0.00075 -0.00032
F4 0.00460 -0.02265 0.00748
F5 -0.02724 0.01203 0.00369
F6 0.01501 0.00113 0.01897
F7 0.01111 0.00174 0.00927
F8 0.00569 -0.00172 -0.00632
F9 -0.03736 -0.01427 -0.02385
Tl1 -0.01081 0.02581 -0.02362
Tl2 -0.01467 0.03291 -0.00712
Tl3 0.02583 0.01791 0.00982
Tl4 0.05003 -0.04473 0.02108
Tl5 -0.03975 -0.02131 0.01071
K1 0.02716 -0.04255 0.00673
K2 -0.00097 0.01207 0.00477
K3 -0.01243 -0.00041 -0.00236
K4 -0.02416 0.01825 0.00658
K5 0.01173 -0.02633 0.00423
```

For the strain xx, ε∞ xx has the slope (2.876209 − 2.915730)/0.02 = -1.9761. The slope of the inverse is −ε∞⁻¹ (slope) ε∞⁻¹. Here and for the indices, ε∞ is the unstrained one of the permittivity's run, from a mesh of 2×2×2, whose xx, yy, zz, yz, xz and xy are 2.9018, 2.8853, 2.8653, 0.0071, -0.0306, 0.0237. With the light's pairs xx, yy, zz, yz, xz and xy as rows and the strains as columns, and averaged over the symmetry, p with the atoms held is:

```
 0.235   0.220   0.228   0.000  -0.011  -0.019
 0.217   0.271   0.187   0.014  -0.001  -0.009
 0.233   0.200   0.209   0.016  -0.012  -0.021
-0.002   0.020   0.015  -0.005  -0.015  -0.001
-0.006   0.000  -0.010  -0.015   0.032   0.003
-0.007  -0.006  -0.010  -0.001   0.006   0.021
```

The strain's forces shift the atoms by the inverse of the force constants times those forces, and the Raman tensors turn the shifts into a further change of ε∞, 4π/V times their product. That adds:

```
 0.029   0.018   0.057  -0.004   0.005   0.034
 0.056   0.033   0.065  -0.001   0.001   0.009
 0.076   0.075   0.082  -0.001   0.019   0.016
 0.008   0.015   0.004   0.003   0.002  -0.008
-0.004  -0.004   0.009   0.005   0.002   0.004
 0.007   0.029  -0.006  -0.004  -0.005  -0.009
```

So the whole tensor is:

```
 0.264   0.237   0.285  -0.004  -0.006   0.015
 0.272   0.304   0.252   0.013   0.000  -0.001
 0.310   0.276   0.290   0.015   0.007  -0.005
 0.006   0.035   0.020  -0.001  -0.013  -0.010
-0.010  -0.004  -0.001  -0.011   0.034   0.006
-0.001   0.022  -0.016  -0.005   0.002   0.012
```

The strain yy was repeated from a mesh of 3×3×3, which returned these values of ε∞ for its two senses:

```
2.881361 2.861230 2.847572 0.005301 -0.030060 0.023631
2.918460 2.906639 2.880664 0.008867 -0.030766 0.023191
```

Its largest entry is p₃₁ = 0.310. The tests of the frequencies move the ions' part by up to 0.0010, and the Raman tensors' error by up to 0.0180. That repeat moves its column by up to 0.0014. In quadrature, and rounded up, that is ±0.019. The cutoff and the size of the strains weren't tested.

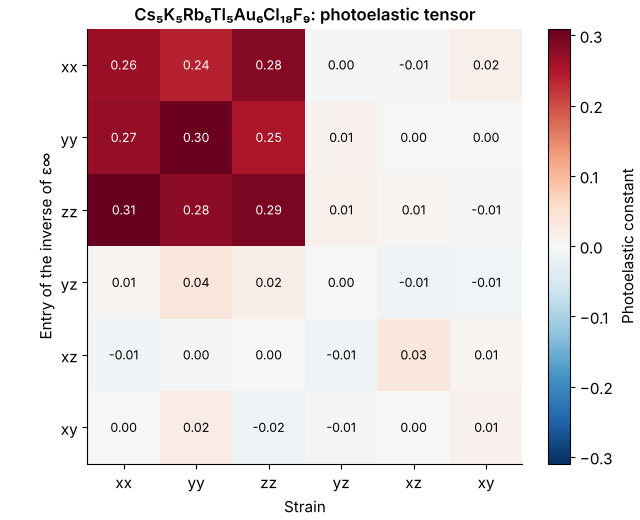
The photoelastic constants of ordering F1-176 (P1), with the atoms free: the change of each entry of the inverse of ε∞ for each strain.

The same stresses and forces give the elastic constants in GPa, with the atoms free:

```
22.9  11.2  12.5   0.1  -1.3  -0.6
11.2  21.8  11.1  -0.6   0.1  -0.6
12.5  11.1  26.1   1.3  -2.0  -1.9
 0.1  -0.6   1.3   5.1  -0.7   0.0
-1.3   0.1  -2.0  -0.7   6.5   0.0
-0.6  -0.6  -1.9   0.0   0.0   5.1
```

Their inverse gives the strains for a pressure of 1 GPa as -2.1810, -2.5370, -1.8810, 0.1096, -0.9723, -1.2661%. Through p, ε∞ then changes by 0.14547, 0.15304 and 0.15763 along x, y and z, and over 2n that is 0.04270, 0.04505 and 0.04656 in the index for each GPa.

Sound bends light in proportion to n⁶p²/ρv³. The density ρ is 4703 kg/m³, and the speed v of a compression along each axis, taken as √(C/ρ) with that axis's own constant, is 2208, 2150 and 2355 m/s. With the light's polarisation as rows and the sound's direction as columns, the figures in 10⁻¹⁵ s³/kg are:

```
33.55  29.45  32.27
35.18  47.42  24.83
44.52  38.28  32.29
```

That leaves out the coupling to shear waves along an axis of low symmetry.

The error bars are numerical, and rounded up. They leave out the functional's own error, which is usually the larger, and all effects of temperature.

```
Our DFT code, r²SCAN+rVV10, the stress and forces of a strained cell: 54 atoms (P1 at rest), 3×3×3 k-points, 500 eV, 33 s (median of 12 runs) on one NVIDIA GB200 GPU
Our DFT code, r²SCAN, ε∞ of a strained cell: 54 atoms (P1 at rest), 2×2×2 k-points, 500 eV, 93 s (median of 12 runs) on one NVIDIA GB200 GPU
Our DFT code, r²SCAN, ε∞ of a strained cell, from a finer mesh: 54 atoms (P1 at rest), 3×3×3 k-points, 500 eV, 3.2 min (median of 2 runs) on one NVIDIA GB200 GPU
```
